# Thermoelectric transport: TiBe2Se3O10, polymorph S1

The bands are VASP's, in r²SCAN, with a Hubbard U where the polymorph has one.

The nominal charges in TiBe2Se3O10 are Ti +4, Be +2, Se +4 and O -2.

## Thermoelectric transport in TiBe2Se3O10 (S1)

The values are those of state S1, which stands for the polymorph. The bands, and any rates of scattering, are those of the calculation of the carriers.

### From the bands alone

The Seebeck coefficient S is the mean entropy that a carrier takes with it, over its charge. It depends on how the time between collisions changes with energy, and not on its size, so with few carriers, all of one kind, the bands nearly settle it. Rigid bands are filled to each doping. Two simple models show how much it hangs on the scattering: one time for all carriers, and a rate in proportion to the density of states, as sound waves give. σ/τ is the conductivity for each second of that one time. A mean S is tr(σS)/tr σ, in which each direction counts by its conductivity, so off-diagonal terms can put it outside the three entries shown. The second model's rate can turn the sign of S, which is that model's doing and no prediction. Where heat excites about as many carriers as the doping gives, electrons and holes cancel in S, which then hangs on the gap and on the ratio of their times.

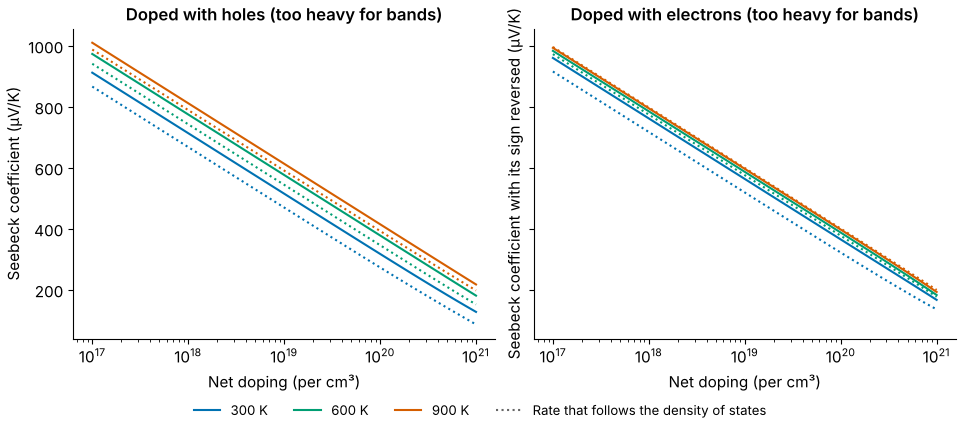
The Seebeck coefficient of TiBe2Se3O10 (S1) from its bands alone, for grains side by side. Solid lines give every carrier the same time between collisions, and dotted ones a rate of scattering in proportion to the density of states. Where the carriers are too heavy for bands, the values are only formal.

With holes, which are too heavy for band transport, so that these are formal values, BoltzTraP2's sums give the following, with S in μV/K:

| T (K) | Net doping per cm³ | Fermi level into the band (eV) | S xx | S yy | S zz | Mean S | Mean S in the second model | σ/τ (S/(m s)) |
| --- | --- | --- | --- | --- | --- | --- | --- | --- |
| 300 | 10¹⁷ | −0.218 | +912 | +928 | +915 | +912 | +866 | 5.34×10¹⁴ |
| 300 | 3×10¹⁷ | −0.190 | +817 | +833 | +820 | +817 | +772 | 1.60×10¹⁵ |
| 300 | 10¹⁸ | −0.159 | +714 | +729 | +716 | +714 | +668 | 5.34×10¹⁵ |
| 300 | 3×10¹⁸ | −0.130 | +619 | +635 | +622 | +619 | +573 | 1.60×10¹⁶ |
| 300 | 10¹⁹ | −0.099 | +515 | +531 | +518 | +515 | +470 | 5.34×10¹⁶ |
| 300 | 3×10¹⁹ | −0.070 | +421 | +437 | +423 | +421 | +376 | 1.60×10¹⁷ |
| 300 | 10²⁰ | −0.038 | +318 | +335 | +320 | +318 | +273 | 5.26×10¹⁷ |
| 300 | 3×10²⁰ | −0.006 | +225 | +244 | +228 | +225 | +182 | 1.52×10¹⁸ |
| 300 | 10²¹ | +0.037 | +126 | +153 | +129 | +127 | +86 | 4.50×10¹⁸ |
| 600 | 10¹⁷ | −0.495 | +977 | +1002 | +965 | +973 | +941 | 3.34×10¹⁴ |
| 600 | 3×10¹⁷ | −0.438 | +882 | +908 | +870 | +879 | +846 | 1.00×10¹⁵ |
| 600 | 10¹⁸ | −0.376 | +778 | +804 | +766 | +775 | +743 | 3.34×10¹⁵ |
| 600 | 3×10¹⁸ | −0.319 | +684 | +709 | +672 | +680 | +648 | 1.00×10¹⁶ |
| 600 | 10¹⁹ | −0.256 | +580 | +606 | +568 | +577 | +544 | 3.34×10¹⁶ |
| 600 | 3×10¹⁹ | −0.199 | +485 | +511 | +473 | +482 | +450 | 9.98×10¹⁶ |
| 600 | 10²⁰ | −0.136 | +382 | +407 | +369 | +378 | +346 | 3.29×10¹⁷ |
| 600 | 3×10²⁰ | −0.077 | +288 | +313 | +274 | +284 | +253 | 9.61×10¹⁷ |
| 600 | 10²¹ | −0.007 | +186 | +211 | +168 | +181 | +152 | 2.91×10¹⁸ |
| 900 | 10¹⁷ | −0.789 | +1019 | +1037 | +993 | +1010 | +988 | 2.36×10¹⁴ |
| 900 | 3×10¹⁷ | −0.704 | +924 | +942 | +898 | +916 | +893 | 7.07×10¹⁴ |
| 900 | 10¹⁸ | −0.610 | +820 | +839 | +794 | +812 | +789 | 2.36×10¹⁵ |
| 900 | 3×10¹⁸ | −0.525 | +726 | +744 | +699 | +717 | +695 | 7.07×10¹⁵ |
| 900 | 10¹⁹ | −0.432 | +622 | +640 | +596 | +613 | +591 | 2.35×10¹⁶ |
| 900 | 3×10¹⁹ | −0.346 | +527 | +546 | +501 | +519 | +496 | 7.05×10¹⁶ |
| 900 | 10²⁰ | −0.252 | +424 | +442 | +397 | +415 | +393 | 2.33×10¹⁷ |
| 900 | 3×10²⁰ | −0.165 | +329 | +347 | +302 | +320 | +299 | 6.85×10¹⁷ |
| 900 | 10²¹ | −0.064 | +227 | +244 | +196 | +217 | +198 | 2.13×10¹⁸ |

With four different tenths of the k-points left out of the fit, the mean S at 300 K and 10¹⁹ holes per cm³ is +515.1, +515.0, +515.1 and +514.8.

With electrons, which are too heavy for band transport, so that these are formal values, BoltzTraP2's sums give the following, with S in μV/K:

| T (K) | Net doping per cm³ | Fermi level into the band (eV) | S xx | S yy | S zz | Mean S | Mean S in the second model | σ/τ (S/(m s)) |
| --- | --- | --- | --- | --- | --- | --- | --- | --- |
| 300 | 10¹⁷ | −0.240 | −955 | −943 | −978 | −960 | −916 | 2.13×10¹⁴ |
| 300 | 3×10¹⁷ | −0.212 | −861 | −849 | −884 | −866 | −821 | 6.40×10¹⁴ |
| 300 | 10¹⁸ | −0.181 | −757 | −745 | −780 | −762 | −717 | 2.13×10¹⁵ |
| 300 | 3×10¹⁸ | −0.153 | −662 | −650 | −685 | −667 | −623 | 6.40×10¹⁵ |
| 300 | 10¹⁹ | −0.121 | −558 | −546 | −582 | −563 | −519 | 2.13×10¹⁶ |
| 300 | 3×10¹⁹ | −0.093 | −464 | −452 | −487 | −469 | −425 | 6.37×10¹⁶ |
| 300 | 10²⁰ | −0.061 | −360 | −349 | −383 | −365 | −322 | 2.10×10¹⁷ |
| 300 | 3×10²⁰ | −0.031 | −265 | −255 | −289 | −271 | −230 | 6.12×10¹⁷ |
| 300 | 10²¹ | +0.005 | −159 | −155 | −184 | −167 | −136 | 1.84×10¹⁸ |
| 600 | 10¹⁷ | −0.528 | −978 | −978 | −993 | −984 | −973 | 1.22×10¹⁴ |
| 600 | 3×10¹⁷ | −0.472 | −883 | −884 | −899 | −889 | −878 | 3.65×10¹⁴ |
| 600 | 10¹⁸ | −0.409 | −779 | −780 | −795 | −785 | −774 | 1.21×10¹⁵ |
| 600 | 3×10¹⁸ | −0.353 | −684 | −685 | −700 | −691 | −680 | 3.64×10¹⁵ |
| 600 | 10¹⁹ | −0.290 | −581 | −581 | −596 | −587 | −576 | 1.21×10¹⁶ |
| 600 | 3×10¹⁹ | −0.233 | −486 | −487 | −502 | −492 | −481 | 3.63×10¹⁶ |
| 600 | 10²⁰ | −0.171 | −382 | −383 | −397 | −388 | −377 | 1.20×10¹⁷ |
| 600 | 3×10²⁰ | −0.112 | −285 | −287 | −301 | −292 | −282 | 3.53×10¹⁷ |
| 600 | 10²¹ | −0.044 | −176 | −179 | −192 | −183 | −177 | 1.08×10¹⁸ |
| 900 | 10¹⁷ | −0.822 | −991 | −991 | −997 | −993 | −996 | 8.50×10¹³ |
| 900 | 3×10¹⁷ | −0.737 | −897 | −896 | −902 | −899 | −902 | 2.55×10¹⁴ |
| 900 | 10¹⁸ | −0.643 | −793 | −792 | −799 | −795 | −798 | 8.50×10¹⁴ |
| 900 | 3×10¹⁸ | −0.558 | −698 | −698 | −704 | −700 | −703 | 2.55×10¹⁵ |
| 900 | 10¹⁹ | −0.465 | −595 | −594 | −600 | −597 | −599 | 8.49×10¹⁵ |
| 900 | 3×10¹⁹ | −0.379 | −500 | −499 | −505 | −502 | −505 | 2.54×10¹⁶ |
| 900 | 10²⁰ | −0.285 | −396 | −395 | −401 | −397 | −401 | 8.41×10¹⁶ |
| 900 | 3×10²⁰ | −0.198 | −300 | −299 | −305 | −301 | −305 | 2.47×10¹⁷ |
| 900 | 10²¹ | −0.098 | −192 | −191 | −195 | −193 | −200 | 7.65×10¹⁷ |

With four different tenths of the k-points left out of the fit, the mean S at 300 K and 10¹⁹ electrons per cm³ is −563.4, −563.7, −563.5 and −563.4.

### Limits

The error bar on a Seebeck coefficient from the bands alone is its largest change when a tenth of the k-points is left out of the fit. That covers the sampling alone, and not the functional or the model. No power factor is given for holes. The holes' conductivity mass is over 3 electron masses, so they would go only about an atomic spacing between collisions, and band transport doesn't describe them. No power factor is given for electrons. The electrons' conductivity mass is over 3 electron masses, so they would go only about an atomic spacing between collisions, and band transport doesn't describe them. The holes are so heavy that they may hop, and the Seebeck coefficient of a band then doesn't apply. The electrons are so heavy that they may hop, and the Seebeck coefficient of a band then doesn't apply. The bands are taken as rigid, and as they are at 0 K. Whether the crystal can be doped so far, or survives these temperatures, isn't decided here.
